# Isotope shifts of the vibrations: TaVAu2O6, polymorph F2

The nominal charges in TaVAu2O6 are Ta +5, V +5, Au +1 and O -2.

The state of this polymorph that was run is F2-1.

The modes are from r²SCAN+rVV10, in our DFT code.

Changing an isotope changes the masses and leaves the force constants alone, so the shifts show which atoms each line belongs to. The dynamical matrix was built again from the force constants that were calculated for the vibrations at Γ, with each of the elements below in turn given another mass, and modes were paired by the overlap of their eigenvectors. A star marks a pair whose squared overlap is under 0.7, where the new mass mixes neighbouring modes and the shift means little. The masses are physical constants.

| Element | Usual mass (amu) | Substituted mass (amu) |
| --- | --- | --- |
| O | 15.999 | 17.999 |

| cm⁻¹ | Symmetry | O's share (%), and shift with ¹⁸O (cm⁻¹) |
| --- | --- | --- |
| 56.7 | Bu | 14, -0.48 |
| 58.2 | Au | 8, -0.28 |
| 69.6 | Au | 6, -0.24 |
| 69.9 | Bg | 2, -0.08 |
| 73.8 | Bu | 3, -0.13 |
| 90.0 | Bu | 9, -0.49 |
| 90.7 | Bg | 11, -0.62 |
| 102.9 | Bu | 4, -0.27 |
| 107.1 | Ag | 28, -1.85 |
| 115.2 | Bu | 6, -0.42 |
| 123.5 | Ag | 0, -0.03 |
| 124.8 | Au | 4, -1.08* |
| 131.0 | Au | 85, -5.63* |
| 149.6 | Bg | 55, -5.07 |
| 162.4 | Bg | 93, -8.51 |
| 162.6 | Ag | 37, -3.62 |
| 178.3 | Bu | 21, -2.35 |
| 178.5 | Au | 60, -6.28 |
| 193.1 | Bu | 27, -3.12 |
| 209.6 | Au | 94, -11.32 |
| 213.4 | Ag | 12, -1.75 |
| 216.9 | Au | 96, -11.82 |
| 231.4 | Bg | 26, -4.09 |
| 235.3 | Bu | 42, -6.24 |
| 238.4 | Ag | 28, -3.88 |
| 271.4 | Bu | 77, -11.67 |
| 272.2 | Bg | 85, -13.24 |
| 279.7 | Au | 97, -15.62 |
| 287.5 | Bu | 91, -14.94 |
| 287.6 | Bg | 86, -13.69 |
| 313.9 | Ag | 86, -15.46 |
| 317.2 | Au | 77, -14.14 |
| 342.5 | Ag | 95, -18.56 |
| 349.5 | Au | 98, -19.57 |
| 353.5 | Bu | 94, -18.98 |
| 355.6 | Bg | 77, -15.66 |
| 378.5 | Ag | 90, -19.47 |
| 391.9 | Bu | 91, -20.60 |
| 411.8 | Bu | 84, -19.46 |
| 415.3 | Au | 96, -22.85 |
| 455.7 | Ag | 98, -25.64 |
| 490.5 | Bg | 96, -27.03 |
| 493.2 | Bu | 93, -26.17 |
| 495.5 | Ag | 92, -26.21 |
| 529.1 | Bu | 86, -26.03 |
| 624.5 | Au | 85, -30.95 |
| 670.5 | Bg | 68, -25.59 |
| 683.1 | Au | 80, -30.35 |
| 695.6 | Bu | 83, -33.02 |
| 736.1 | Ag | 82, -34.68 |
| 793.9 | Bu | 94, -42.50 |
| 822.6 | Ag | 80, -37.70 |
| 826.4 | Bu | 75, -35.65 |
| 865.4 | Bu | 86, -41.76 |
| 870.9 | Ag | 84, -41.08 |
| 945.3 | Ag | 87, -46.42 |
| 986.2 | Bu | 94, -52.59 |

For a small change of mass, or a mode that the element dominates, and unless the mode mixes with a near one of its own symmetry, a shift is close to ω[√(1 − s(1 − m/m′)) − 1], where m and m′ are the two masses and s is the element's share of the kinetic energy. That is exact for a diatomic molecule, and for any mode to first order in the change of mass. For the mode at 986 cm⁻¹ (Bu) with ¹⁸O that is 986.2 × [√(1 − 0.937 × 0.1111) − 1] = -52.78 cm⁻¹, against -52.59 from the whole matrix. The shifts are harmonic, and leave out the change of volume and the disorder of a mixture of isotopes.

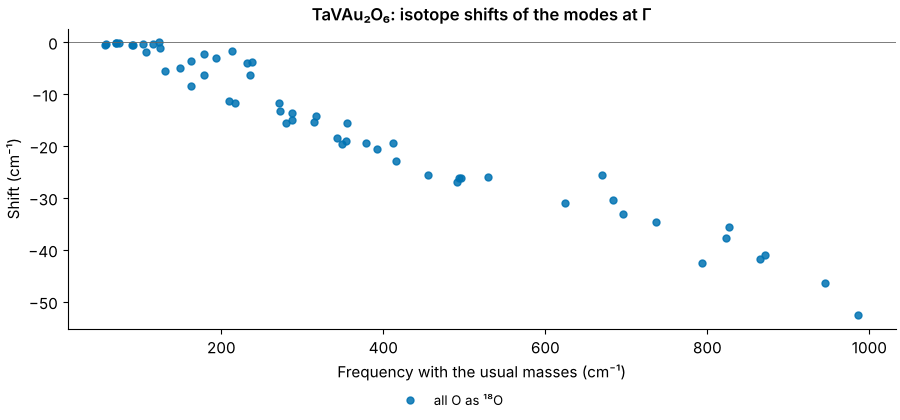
How far each real mode at Γ of polymorph F2 of TaVAu2O6 moves when all atoms of one element are given another isotope's mass.
